# Thermoelectric transport: Ba3Sr2PbSe6O18, polymorph F2

The bands are VASP's, in r²SCAN, with a Hubbard U where the polymorph has one.

The nominal charges in Ba3Sr2PbSe6O18 are Ba +2, Sr +2, Pb +2, Se +4 and O -2.

## Thermoelectric transport in Ba3Sr2PbSe6O18 (F2)

The values are those of one ordering, F2-1, which stands for 63% of the polymorph at 300 K. The other orderings are left out, and so is the scattering by disorder. The bands, and any rates of scattering, are those of the calculation of the carriers.

### From the bands alone

The Seebeck coefficient S is the mean entropy that a carrier takes with it, over its charge. It depends on how the time between collisions changes with energy, and not on its size, so with few carriers, all of one kind, the bands nearly settle it. Rigid bands are filled to each doping. Two simple models show how much it hangs on the scattering: one time for all carriers, and a rate in proportion to the density of states, as sound waves give. σ/τ is the conductivity for each second of that one time. A mean S is tr(σS)/tr σ, in which each direction counts by its conductivity, so off-diagonal terms can put it outside the three entries shown. The second model's rate can turn the sign of S, which is that model's doing and no prediction. Where heat excites about as many carriers as the doping gives, electrons and holes cancel in S, which then hangs on the gap and on the ratio of their times.

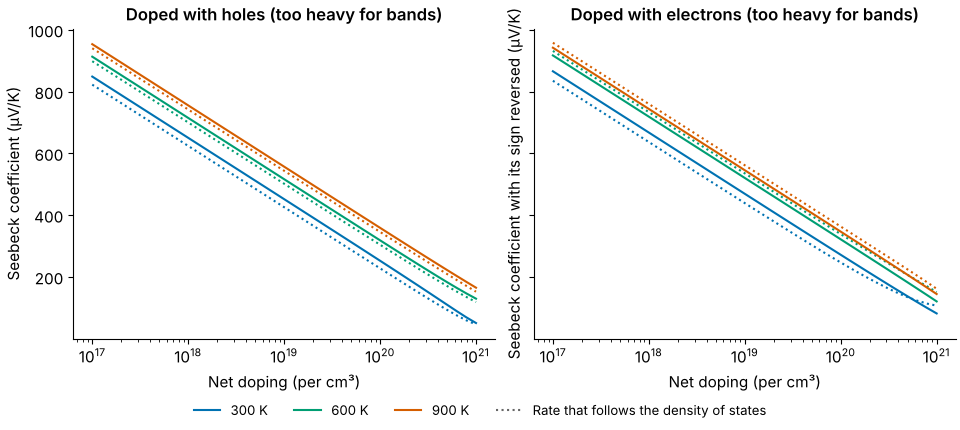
The Seebeck coefficient of Ba3Sr2PbSe6O18 (F2) from its bands alone, for grains side by side. Solid lines give every carrier the same time between collisions, and dotted ones a rate of scattering in proportion to the density of states. Where the carriers are too heavy for bands, the values are only formal.

With holes, which are too heavy for band transport, so that these are formal values, BoltzTraP2's sums give the following, with S in μV/K:

| T (K) | Net doping per cm³ | Fermi level into the band (eV) | S xx | S yy | S zz | Mean S | Mean S in the second model | σ/τ (S/(m s)) |
| --- | --- | --- | --- | --- | --- | --- | --- | --- |
| 300 | 10¹⁷ | −0.217 | +851 | +860 | +849 | +848 | +822 | 2.76×10¹⁴ |
| 300 | 3×10¹⁷ | −0.189 | +757 | +765 | +754 | +754 | +728 | 8.29×10¹⁴ |
| 300 | 10¹⁸ | −0.158 | +653 | +662 | +650 | +650 | +624 | 2.76×10¹⁵ |
| 300 | 3×10¹⁸ | −0.129 | +558 | +567 | +556 | +555 | +529 | 8.28×10¹⁵ |
| 300 | 10¹⁹ | −0.098 | +455 | +463 | +452 | +452 | +426 | 2.75×10¹⁶ |
| 300 | 3×10¹⁹ | −0.069 | +360 | +369 | +357 | +357 | +331 | 8.15×10¹⁶ |
| 300 | 10²⁰ | −0.036 | +257 | +265 | +251 | +252 | +228 | 2.60×10¹⁷ |
| 300 | 3×10²⁰ | −0.004 | +164 | +173 | +152 | +155 | +135 | 6.88×10¹⁷ |
| 300 | 10²¹ | +0.044 | +82 | +95 | +27 | +51 | +46 | 1.44×10¹⁸ |
| 600 | 10¹⁷ | −0.479 | +938 | +949 | +889 | +913 | +898 | 1.50×10¹⁴ |
| 600 | 3×10¹⁷ | −0.422 | +844 | +854 | +794 | +818 | +804 | 4.51×10¹⁴ |
| 600 | 10¹⁸ | −0.360 | +740 | +750 | +691 | +715 | +700 | 1.50×10¹⁵ |
| 600 | 3×10¹⁸ | −0.303 | +646 | +656 | +596 | +620 | +605 | 4.51×10¹⁵ |
| 600 | 10¹⁹ | −0.240 | +542 | +552 | +492 | +516 | +502 | 1.50×10¹⁶ |
| 600 | 3×10¹⁹ | −0.183 | +448 | +458 | +397 | +422 | +407 | 4.47×10¹⁶ |
| 600 | 10²⁰ | −0.119 | +345 | +355 | +293 | +318 | +304 | 1.46×10¹⁷ |
| 600 | 3×10²⁰ | −0.058 | +254 | +263 | +196 | +225 | +212 | 4.09×10¹⁷ |
| 600 | 10²¹ | +0.020 | +162 | +169 | +87 | +129 | +118 | 1.10×10¹⁸ |
| 900 | 10¹⁷ | −0.755 | +977 | +982 | +924 | +953 | +940 | 1.07×10¹⁴ |
| 900 | 3×10¹⁷ | −0.670 | +882 | +887 | +830 | +859 | +846 | 3.21×10¹⁴ |
| 900 | 10¹⁸ | −0.577 | +779 | +783 | +726 | +755 | +742 | 1.07×10¹⁵ |
| 900 | 3×10¹⁸ | −0.491 | +684 | +689 | +631 | +661 | +647 | 3.20×10¹⁵ |
| 900 | 10¹⁹ | −0.398 | +580 | +585 | +527 | +557 | +543 | 1.07×10¹⁶ |
| 900 | 3×10¹⁹ | −0.312 | +486 | +490 | +433 | +462 | +449 | 3.19×10¹⁶ |
| 900 | 10²⁰ | −0.218 | +382 | +387 | +329 | +359 | +346 | 1.05×10¹⁷ |
| 900 | 3×10²⁰ | −0.128 | +288 | +292 | +234 | +265 | +252 | 3.02×10¹⁷ |
| 900 | 10²¹ | −0.020 | +187 | +189 | +130 | +165 | +152 | 8.83×10¹⁷ |

With four different tenths of the k-points left out of the fit, the mean S at 300 K and 10¹⁹ holes per cm³ is +451.6, +450.6, +451.0 and +451.5.

With electrons, which are too heavy for band transport, so that these are formal values, BoltzTraP2's sums give the following, with S in μV/K:

| T (K) | Net doping per cm³ | Fermi level into the band (eV) | S xx | S yy | S zz | Mean S | Mean S in the second model | σ/τ (S/(m s)) |
| --- | --- | --- | --- | --- | --- | --- | --- | --- |
| 300 | 10¹⁷ | −0.212 | −888 | −851 | −874 | −866 | −835 | 4.69×10¹⁴ |
| 300 | 3×10¹⁷ | −0.184 | −793 | −756 | −779 | −771 | −740 | 1.41×10¹⁵ |
| 300 | 10¹⁸ | −0.153 | −690 | −653 | −675 | −667 | −637 | 4.68×10¹⁵ |
| 300 | 3×10¹⁸ | −0.124 | −595 | −558 | −581 | −573 | −542 | 1.40×10¹⁶ |
| 300 | 10¹⁹ | −0.093 | −491 | −454 | −477 | −469 | −439 | 4.66×10¹⁶ |
| 300 | 3×10¹⁹ | −0.064 | −397 | −359 | −383 | −375 | −346 | 1.38×10¹⁷ |
| 300 | 10²⁰ | −0.032 | −294 | −255 | −279 | −272 | −247 | 4.45×10¹⁷ |
| 300 | 3×10²⁰ | +0.001 | −202 | −159 | −186 | −179 | −165 | 1.21×10¹⁸ |
| 300 | 10²¹ | +0.047 | −110 | −43 | −84 | −82 | −107 | 2.99×10¹⁸ |
| 600 | 10¹⁷ | −0.473 | −939 | −886 | −917 | −917 | −932 | 2.87×10¹⁴ |
| 600 | 3×10¹⁷ | −0.417 | −845 | −791 | −823 | −822 | −837 | 8.62×10¹⁴ |
| 600 | 10¹⁸ | −0.354 | −741 | −687 | −719 | −719 | −733 | 2.87×10¹⁵ |
| 600 | 3×10¹⁸ | −0.298 | −646 | −593 | −624 | −624 | −639 | 8.61×10¹⁵ |
| 600 | 10¹⁹ | −0.235 | −543 | −489 | −521 | −520 | −535 | 2.87×10¹⁶ |
| 600 | 3×10¹⁹ | −0.178 | −448 | −394 | −426 | −426 | −441 | 8.55×10¹⁶ |
| 600 | 10²⁰ | −0.114 | −344 | −289 | −322 | −322 | −338 | 2.80×10¹⁷ |
| 600 | 3×10²⁰ | −0.053 | −249 | −191 | −226 | −226 | −247 | 7.98×10¹⁷ |
| 600 | 10²¹ | +0.026 | −142 | −76 | −117 | −121 | −151 | 2.24×10¹⁸ |
| 900 | 10¹⁷ | −0.744 | −959 | −913 | −938 | −942 | −958 | 2.18×10¹⁴ |
| 900 | 3×10¹⁷ | −0.659 | −864 | −818 | −843 | −847 | −864 | 6.55×10¹⁴ |
| 900 | 10¹⁸ | −0.566 | −761 | −715 | −740 | −744 | −760 | 2.18×10¹⁵ |
| 900 | 3×10¹⁸ | −0.480 | −666 | −620 | −645 | −649 | −665 | 6.54×10¹⁵ |
| 900 | 10¹⁹ | −0.387 | −562 | −516 | −541 | −545 | −561 | 2.18×10¹⁶ |
| 900 | 3×10¹⁹ | −0.301 | −467 | −421 | −446 | −450 | −467 | 6.51×10¹⁶ |
| 900 | 10²⁰ | −0.206 | −363 | −317 | −342 | −346 | −363 | 2.14×10¹⁷ |
| 900 | 3×10²⁰ | −0.116 | −267 | −221 | −246 | −251 | −268 | 6.19×10¹⁷ |
| 900 | 10²¹ | −0.004 | −159 | −114 | −137 | −144 | −162 | 1.81×10¹⁸ |

With four different tenths of the k-points left out of the fit, the mean S at 300 K and 10¹⁹ electrons per cm³ is −468.6, −470.4, −468.6 and −468.1.

### Limits

The error bar on a Seebeck coefficient from the bands alone is its largest change when a tenth of the k-points is left out of the fit. That covers the sampling alone, and not the functional or the model. Spin–orbit coupling is left out of F2-1, though heavy elements make up much of a band edge in the run that relaxed the cell, so that side's mass is uncertain. No power factor is given for holes. The holes' conductivity mass is over 3 electron masses, so they would go only about an atomic spacing between collisions, and band transport doesn't describe them. No power factor is given for electrons. The electrons' conductivity mass is over 3 electron masses, so they would go only about an atomic spacing between collisions, and band transport doesn't describe them. The holes are so heavy that they may hop, and the Seebeck coefficient of a band then doesn't apply. The electrons are so heavy that they may hop, and the Seebeck coefficient of a band then doesn't apply. The bands are taken as rigid, and as they are at 0 K. Whether the crystal can be doped so far, or survives these temperatures, isn't decided here.
